# The orderings of Si3Sn2Se9O on framework F1

The nominal charges in Si3Sn2Se9O are Si +4, Sn +4, Se -2 and O -2. This lists ways in which its elements can be arranged on one framework, each relaxed, atoms and cell together. These energies come from a learned interatomic potential, not from DFT, and are for static structures at zero pressure.

Framework F1 was taken from state S3. In its cell of 45 atoms, O and Se share sites and Si and Sn share sites, which gives 20320300 arrangements. With the shared sites taken as alike it has space group P1, and 1 symmetry operations map the cell on itself. 3971 distinct ones were relaxed. A lattice cluster expansion proposed most of them, by importance sampling, but every energy is the potential's own. In 1776 the atoms left the framework as they relaxed.

The mean cell, in Å and degrees: a 4.905, b 15.259, c 17.826, α 112.3, β 90.3, γ 98.9
Every site is shared.
The shared sites:
1 0.737 0.006 0.336
2 0.547 0.108 0.113
3 0.984 0.103 0.300
4 0.340 0.197 0.062
5 0.165 0.301 0.172
6 0.626 0.295 0.344
7 0.446 0.415 0.137
8 0.750 0.507 0.256
9 0.238 0.488 0.412
10 0.023 0.574 0.525
11 0.372 0.714 0.323
12 0.847 0.679 0.488
13 0.131 0.789 0.601
14 0.951 0.917 0.390
15 0.429 0.887 0.551
16 0.720 0.985 0.664
17 0.564 0.109 0.441
18 0.011 0.094 0.618
19 0.842 0.207 0.399
20 0.148 0.294 0.503
21 0.621 0.304 0.697
22 0.432 0.388 0.458
23 0.720 0.478 0.573
24 0.245 0.495 0.753
25 0.044 0.591 0.867
26 0.301 0.671 0.633
27 0.856 0.703 0.824
28 0.150 0.815 0.943
29 0.921 0.887 0.720
30 0.462 0.909 0.891
31 0.741 0.009 0.003
32 0.544 0.095 0.775
33 0.036 0.104 0.948
34 0.836 0.209 0.738
35 0.153 0.298 0.851
36 0.628 0.306 0.021
37 0.440 0.397 0.802
38 0.733 0.496 0.921
39 0.250 0.516 0.097
40 0.066 0.608 0.210
41 0.336 0.700 0.983
42 0.925 0.716 0.181
43 0.171 0.819 0.278
44 0.933 0.913 0.060
45 0.456 0.913 0.228

Each line gives the elements on the shared sites in that order, the space group before relaxing if it isn't P1, the number of arrangements that symmetry makes the same as this one, the relaxed volume in Å³/atom, and the energy in meV per atom above the lowest state of Si3Sn2Se9O that the search found. These are the 100 lowest of the 3971, in no order.

Sn O Se Si Se O Sn Se Se Sn Se Se Si Se Se Si Se Se Si O Se Si Se Se Sn Se Se Sn Se Se Si Se Se Sn Se Se Si Se Se Si Se Se Si Se Se, ×1, 26.57, +2.9
Si Se Se Sn Se Se Sn Se Se Si Se Se Si Se Se Sn Se Se Sn Se Se Si O Se Si Se Se Si Se O Si Se Se Sn Se Se Sn Se Se Si Se Se Si O Se, ×1, 26.62, +2.8
Sn Se Se Sn Se O Sn Se Se Sn Se Se Sn Se Se Si Se Se Si O Se Si Se Se Si Se Se Si Se O Si Se Se Si Se Se Sn Se Se Si Se Se Si Se Se, ×1, 26.73, +3.2
Sn Se Se Sn Se Se Sn Se Se Si Se Se Si Se Se Sn Se Se Si Se Se Sn Se O Si Se Se Si Se O Si Se Se Sn Se Se Si O Se Si Se Se Si Se Se, ×1, 26.91, +2.4, left the framework
Si Se Se Si Se O Si Se Se Sn Se Se Sn Se Se Si Se Se Si O O Si Se Se Sn Se Se Sn Se Se Si Se Se Si Se Se Si Se Se Sn Se Se Sn Se Se, ×1, 26.65, +3.1
Sn O Se Si Se Se Sn Se Se Si Se Se Si Se Se Sn Se Se Sn Se Se Si Se Se Sn Se Se Sn Se Se Si Se O Si O Se Si Se Se Si Se Se Si Se Se, ×1, 26.65, +3.3
Sn O Se Si Se O Si Se Se Sn Se Se Sn Se Se Sn Se Se Si Se Se Si Se Se Sn Se Se Sn Se Se Si Se O Si Se Se Si Se Se Si Se Se Si Se Se, ×1, 26.55, +3.3
Sn O Se Si Se O Si Se Se Sn Se Se Si Se Se Si Se Se Si O Se Si Se Se Sn Se Se Sn Se Se Si Se Se Si Se Se Sn Se Se Sn Se Se Si Se Se, ×1, 26.65, +3.2
Sn Se Se Sn Se Se Sn Se Se Si Se Se Si Se Se Si Se Se Sn Se Se Si O O Si Se Se Sn Se Se Si Se Se Sn Se Se Si O Se Si Se Se Si Se Se, ×1, 26.74, +2.9, left the framework
Sn O Se Si Se Se Si Se Se Si Se Se Si Se Se Sn Se Se Sn Se Se Si O Se Sn Se Se Sn Se Se Si Se O Si Se Se Sn Se Se Si Se Se Si Se Se, ×1, 26.65, +3.0
Sn O Se Si Se Se Si Se Se Si Se Se Si Se Se Sn Se Se Sn Se Se Si O Se Si Se Se Sn Se Se Si Se O Sn Se Se Sn Se Se Si Se Se Si Se Se, ×1, 26.68, +3.0
Sn Se Se Sn Se Se Sn Se O Si Se Se Si Se Se Si Se Se Sn Se Se Si O O Si Se Se Si Se Se Sn Se Se Sn Se Se Si Se Se Si Se Se Si Se Se, ×1, 26.66, +1.9, left the framework
Sn Se Se Sn Se O Sn Se Se Sn Se Se Sn Se Se Si Se Se Si Se Se Si Se Se Si Se Se Si Se O Si Se Se Si Se Se Sn Se Se Si Se Se Si O Se, ×1, 26.64, +3.3, left the framework
Si O Se Si Se O Sn Se Se Sn Se Se Si Se Se Sn Se Se Si O Se Si Se Se Sn Se Se Sn Se Se Si Se Se Si Se Se Sn Se Se Si Se Se Si Se Se, ×1, 26.58, +3.1
Sn O Se Si Se O Si Se Se Sn Se Se Si Se Se Sn Se Se Si O Se Si Se Se Sn Se Se Sn Se Se Si Se Se Si Se Se Sn Se Se Si Se Se Si Se Se, ×1, 26.59, +3.0
Si O Se Si Se O Sn Se Se Sn Se Se Si Se Se Si Se Se Si Se Se Si Se Se Sn Se Se Sn Se Se Si Se O Si Se Se Sn Se Se Si Se Se Sn Se Se, ×1, 26.56, +3.4
Sn O Se Si Se Se Si Se Se Si Se Se Si Se Se Sn Se Se Sn Se Se Sn Se O Si Se Se Sn Se Se Si Se O Sn Se Se Si Se Se Si Se Se Si Se Se, ×1, 26.76, +3.3
Sn O Se Si Se O Si Se Se Sn Se Se Si Se Se Sn Se Se Si O Se Si Se Se Si Se Se Sn Se Se Si Se Se Sn Se Se Sn Se Se Si Se Se Si Se Se, ×1, 26.60, +3.1
Sn O Se Si Se O Si Se Se Sn Se Se Sn Se Se Si Se Se Si O Se Si Se Se Sn Se Se Sn Se Se Si Se Se Si Se Se Sn Se Se Si Se Se Si Se Se, ×1, 26.55, +0.7
Si O Se Si Se O Sn Se Se Sn Se Se Sn Se Se Si Se Se Si O Se Si Se Se Sn Se Se Sn Se Se Si Se Se Si Se Se Sn Se Se Si Se Se Si Se Se, ×1, 26.55, +0.9
Si O Se Si Se Se Si Se Se Si Se Se Si Se Se Sn Se Se Si Se Se Sn Se Se Sn Se Se Sn Se Se Si Se O Sn Se Se Si Se O Si Se Se Sn Se Se, ×1, 26.85, +3.1, left the framework
Sn O Se Si Se O Si Se Se Sn Se Se Sn Se Se Si Se Se Si O Se Si Se Se Si Se Se Sn Se Se Si Se Se Sn Se Se Sn Se Se Si Se Se Si Se Se, ×1, 26.60, +3.1
Sn O Se Si Se O Sn Se Se Sn Se Se Sn Se Se Si Se Se Si Se Se Si Se Se Si Se Se Sn Se Se Si Se O Si Se Se Sn Se Se Si Se Se Si Se Se, ×1, 26.58, +2.7
Si Se Se Sn Se O Sn Se Se Sn Se Se Sn Se Se Si Se Se Si O O Si Se Se Sn Se Se Sn Se Se Si Se Se Si Se Se Si Se Se Si Se Se Si Se Se, ×1, 26.80, +2.9
Si O Se Si Se O Si Se Se Sn Se Se Sn Se Se Si Se Se Si O Se Si Se Se Sn Se Se Sn Se Se Si Se Se Sn Se Se Sn Se Se Si Se Se Si Se Se, ×1, 26.73, +2.8
Si O Se Si Se O Sn Se Se Sn Se Se Sn Se Se Si Se Se Si Se Se Si Se Se Sn Se Se Sn Se Se Si Se O Si Se Se Sn Se Se Si Se Se Si Se Se, ×1, 26.60, +1.4
Sn O Se Si Se O Si Se Se Sn Se Se Sn Se Se Si Se Se Si Se Se Si Se Se Sn Se Se Sn Se Se Si Se O Si Se Se Sn Se Se Si Se Se Si Se Se, ×1, 26.56, +1.2
Sn O Se Si Se O Sn Se Se Sn Se Se Sn Se Se Si Se Se Si O Se Si Se Se Si Se Se Sn Se Se Si Se Se Si Se Se Sn Se Se Si Se Se Si Se Se, ×1, 26.57, +2.4
Sn Se Se Si Se Se Si Se O Si Se Se Sn Se Se Si Se Se Sn Se Se Si O O Si Se Se Sn Se Se Sn Se Se Sn Se Se Si Se Se Si Se Se Si Se Se, ×1, 26.72, +2.7, left the framework
Sn O Se Si Se O Si Se Se Sn Se Se Sn Se Se Si Se Se Si O Se Si Se Se Sn Se Se Sn Se Se Si Se Se Si Se Se Si Se Se Sn Se Se Si Se Se, ×1, 26.62, +3.1
Si O Se Si Se O Sn Se Se Sn Se Se Si Se Se Sn Se Se Si Se Se Si Se Se Sn Se Se Sn Se Se Si Se O Si Se Se Sn Se Se Si Se Se Si Se Se, ×1, 26.57, +3.3
Sn O Se Si Se Se Si Se Se Si Se Se Si Se Se Sn Se Se Sn Se Se Sn Se Se Sn Se Se Sn Se Se Si Se O Si O Se Si Se Se Si Se Se Si Se Se, ×1, 26.66, +2.7
Sn Se Se Si Se Se Si Se O Si Se Se Si Se Se Sn Se Se Sn Se Se Si O O Si Se Se Sn Se Se Sn Se Se Sn Se Se Si Se Se Si Se Se Si Se Se, ×1, 26.67, +2.4, left the framework
Si Se Se Sn Se O Sn Se Se Sn Se Se Sn Se Se Si Se Se Si Se Se Si Se Se Sn Se Se Si Se O Si Se Se Si Se Se Sn Se Se Si Se Se Si O Se, ×1, 26.68, +2.6, left the framework
Sn O Se Si Se O Si Se Se Sn Se Se Si Se Se Si Se Se Si O Se Si Se Se Sn Se Se Sn Se Se Si Se Se Si Se Se Sn Se Se Si Se Se Sn Se Se, ×1, 26.56, +3.4
Si Se Se Sn Se Se Sn Se Se Si Se Se Si Se Se Sn Se Se Sn Se Se Si O O Si Se Se Si Se Se Sn Se Se Sn Se Se Si O Se Si Se Se Si Se Se, ×1, 26.67, +3.1, left the framework
Sn Se Se Si Se Se Sn Se Se Sn Se Se Si Se Se Si Se Se Si O O Si Se Se Sn Se Se Sn Se Se Sn Se Se Si O Se Si Se Se Si Se Se Si Se Se, ×1, 26.59, +2.4
Si O Se Si Se O Si Se Se Sn Se Se Sn Se Se Sn Se Se Si Se Se Si Se Se Sn Se Se Sn Se Se Si Se O Sn Se Se Si Se Se Si Se Se Si Se Se, ×1, 26.73, +3.4, left the framework
Sn Se Se Sn Se Se Sn Se Se Si Se Se Sn Se Se Si Se Se Sn Se Se Si O Se Si Se Se Si Se O Si Se Se Si Se Se Sn Se Se Si Se Se Si O Se, ×1, 26.70, +3.3
Sn O Se Si Se Se Si Se Se Sn Se Se Sn Se Se Si Se Se Sn Se Se Si Se Se Sn Se Se Sn Se Se Si Se O Si O Se Si Se Se Si Se Se Si Se Se, ×1, 26.73, +3.2
Sn Se Se Sn Se Se Sn Se Se Si Se Se Si Se Se Sn Se Se Sn Se Se Si O O Si Se Se Si Se Se Si Se Se Sn Se Se Si O Se Si Se Se Si Se Se, ×1, 26.80, +3.0, left the framework
Si Se Se Si Se O Si Se Se Sn Se Se Sn O Se Si Se Se Si O Se Si Se Se Sn Se Se Sn Se Se Sn Se Se Si Se Se Sn Se Se Si Se Se Si Se Se, ×1, 26.99, +3.3, left the framework
Si O Se Si Se O Sn Se Se Sn Se Se Sn Se Se Si Se Se Si Se Se Si Se Se Sn Se Se Sn Se Se Si Se O Si Se Se Si Se Se Si Se Se Sn Se Se, ×1, 26.63, +3.1, left the framework
Si O Se Si Se Se Sn Se Se Sn Se Se Sn Se Se Si Se Se Si Se Se Sn Se Se Sn Se Se Sn Se Se Si Se O Si O Se Si Se Se Si Se Se Si Se Se, ×1, 26.69, +2.9
Sn Se Se Si Se Se Si Se O Si Se Se Si Se Se Si Se Se Sn Se Se Si O O Si Se Se Sn Se Se Sn Se Se Sn Se Se Si Se Se Sn Se Se Si Se Se, ×1, 26.61, +3.0, left the framework
Sn O Se Si Se Se Si Se Se Sn Se Se Sn Se Se Si Se Se Si Se Se Sn Se Se Sn Se Se Sn Se Se Si Se O Si O Se Si Se Se Si Se Se Si Se Se, ×1, 26.66, +3.2
Sn O Se Si Se Se Si Se O Si Se Se Si Se Se Sn Se Se Sn Se Se Si O Se Sn Se Se Sn Se Se Si Se Se Sn Se Se Si Se Se Si Se Se Si Se Se, ×1, 26.69, +3.4
Sn Se Se Si Se O Si Se Se Sn Se Se Sn Se Se Si Se Se Si O O Si Se Se Sn Se Se Sn Se Se Sn Se Se Si Se Se Si Se Se Si Se Se Si Se Se, ×1, 26.75, +2.4
Sn Se Se Sn Se O Sn Se Se Sn Se Se Si Se Se Sn Se Se Si O Se Si Se O Si Se Se Si Se Se Si Se Se Sn Se Se Si Se Se Si Se Se Si Se Se, ×1, 26.73, +3.4
Si Se Se Sn Se O Sn Se Se Sn Se Se Sn Se Se Si Se Se Si O Se Si Se Se Sn Se Se Si Se O Si Se Se Si Se Se Sn Se Se Si Se Se Si Se Se, ×1, 26.63, +2.1
Sn Se Se Si Se O Sn Se Se Sn Se Se Si Se Se Si Se Se Si O O Si Se Se Sn Se Se Sn Se Se Sn Se Se Si Se Se Si Se Se Si Se Se Si Se Se, ×1, 26.61, +2.6
Sn O Se Si Se O Sn Se Se Sn Se Se Sn Se Se Si Se Se Si O Se Si Se Se Sn Se Se Sn Se Se Si Se Se Si Se Se Si Se Se Si Se Se Si Se Se, ×1, 26.58, +2.0
Sn O Se Si Se Se Si Se Se Si Se Se Si Se Se Si Se Se Sn Se Se Si O Se Sn Se Se Sn Se Se Si Se O Sn Se Se Sn Se Se Si Se Se Si Se Se, ×1, 26.70, +3.3
Si O Se Si Se O Sn Se Se Sn Se Se Sn Se Se Si Se Se Si Se Se Si Se Se Sn Se Se Sn Se Se Si Se O Sn Se Se Si Se Se Si Se Se Si Se Se, ×1, 26.66, +3.4
Si Se Se Sn Se Se Sn Se Se Sn Se Se Si Se Se Sn Se Se Si O Se Si Se O Si Se Se Si Se Se Sn Se Se Sn Se Se Si O Se Si Se Se Si Se Se, ×1, 26.69, +3.3
Si Se Se Sn Se O Si Se Se Sn Se Se Sn Se Se Si Se Se Si O Se Si Se Se Si Se Se Si Se Se Sn Se Se Si Se Se Sn Se Se Sn Se Se Si Se O, ×1, 26.90, +3.4
Sn Se Se Sn Se Se Sn Se O Si Se Se Si Se Se Si Se Se Sn Se Se Si O O Si Se Se Sn Se Se Si Se Se Sn Se Se Si Se Se Si Se Se Si Se Se, ×1, 26.67, +2.5, left the framework
Sn Se Se Si Se Se Si Se Se Sn Se Se Si Se Se Si Se Se Si O O Si Se Se Sn Se Se Sn Se Se Sn Se Se Si O Se Si Se Se Sn Se Se Si Se Se, ×1, 26.63, +2.8
Sn Se Se Si Se Se Si Se O Si Se Se Sn Se Se Si Se Se Sn Se Se Si O Se Sn Se Se Sn Se Se Si Se O Si Se Se Sn Se Se Si Se Se Si Se Se, ×1, 26.74, +2.5, left the framework
Sn Se Se Sn Se Se Sn Se O Si Se Se Sn Se Se Si Se Se Sn Se Se Si O Se Si Se Se Si Se O Si Se Se Si Se Se Sn Se Se Si Se Se Si Se Se, ×1, 26.75, +3.1
Si Se Se Si Se O Si Se Se Sn Se Se Sn O Se Si Se Se Si O Se Si Se Se Sn Se Se Sn Se Se Si Se Se Si Se Se Sn Se Se Sn Se Se Si Se Se, ×1, 26.83, +2.8
Sn Se Se Si Se Se Si Se O Si Se Se Si Se Se Sn Se Se Sn Se Se Si O Se Si Se Se Sn Se Se Si Se O Sn Se Se Sn Se Se Si Se Se Si Se Se, ×1, 26.60, +3.3, left the framework
Si O Se Si Se O Sn Se Se Sn Se Se Si Se Se Sn Se Se Si Se Se Si Se Se Sn Se Se Sn Se Se Si Se O Sn Se Se Si Se Se Si Se Se Si Se Se, ×1, 26.61, +3.0
Si O Se Si Se O Si Se Se Sn Se Se Sn Se Se Si Se Se Si Se Se Si Se Se Sn Se Se Sn Se Se Si Se O Si Se Se Sn Se Se Sn Se Se Si Se Se, ×1, 26.53, +2.5
Sn O Se Si Se O Si Se Se Sn Se Se Sn Se Se Si Se Se Si O Se Si Se Se Si Se Se Sn Se Se Si Se Se Si Se Se Sn Se Se Sn Se Se Si Se Se, ×1, 26.53, +2.9
Sn O Se Si Se Se Si Se Se Si Se Se Si Se Se Sn Se Se Sn Se O Sn Se Se Sn Se Se Sn Se Se Si Se O Si Se Se Si Se Se Si Se Se Si Se Se, ×1, 26.63, +2.2
Si Se Se Sn Se Se Sn Se Se Sn Se Se Sn Se Se Si Se Se Si O O Si Se Se Sn Se Se Sn Se Se Si Se Se Si O Se Si Se Se Si Se Se Si Se Se, ×1, 26.72, +3.0
Si O Se Si Se O Si Se Se Sn Se Se Sn Se Se Si Se Se Si O Se Si Se Se Sn Se Se Sn Se Se Si Se Se Si Se Se Sn Se Se Si Se Se Sn Se Se, ×1, 26.51, +1.9
Sn Se Se Si Se Se Si Se Se Sn Se Se Sn Se Se Si Se Se Si O O Si Se Se Sn Se Se Sn Se Se Sn Se Se Si O Se Si Se Se Si Se Se Si Se Se, ×1, 26.70, +2.5
Sn Se Se Sn Se O Sn Se Se Sn Se Se Si Se Se Si Se Se Si O O Si Se Se Sn Se Se Sn Se Se Si Se Se Si Se Se Si Se Se Si Se Se Si Se Se, ×1, 26.66, +2.2
Sn O Se Si Se Se Sn Se Se Si Se Se Si Se Se Si Se Se Sn Se Se Sn Se Se Sn Se Se Sn Se Se Si Se O Si O Se Si Se Se Si Se Se Si Se Se, ×1, 26.67, +2.6
Sn O Se Si Se O Si Se Se Sn Se Se Si Se Se Si Se Se Si O Se Si Se Se Sn Se Se Sn Se Se Si Se Se Sn Se Se Sn Se Se Si Se Se Si Se Se, ×1, 26.57, +2.7
Sn O Se Si Se O Sn Se Se Sn Se Se Si Se Se Si Se Se Si Se Se Si Se Se Sn Se Se Sn Se Se Si Se O Si Se Se Sn Se Se Si Se Se Si Se Se, ×1, 26.56, +2.6
Sn Se Se Sn Se Se Sn Se Se Si Se Se Si Se Se Si Se Se Sn Se Se Si O O Si Se Se Si Se Se Sn Se Se Sn Se Se Si O Se Si Se Se Si Se Se, ×1, 26.63, +2.4, left the framework
Sn O Se Si Se Se Si Se O Si Se Se Sn Se Se Si Se Se Sn Se Se Si O Se Sn Se Se Sn Se Se Si Se Se Si Se Se Sn Se Se Si Se Se Si Se Se, ×1, 26.67, +1.9
Si O Se Si Se O Si Se Se Sn Se Se Sn Se Se Si Se Se Si Se Se Si Se Se Sn Se Se Sn Se Se Si Se O Si Se Se Si Se Se Sn Se Se Sn Se Se, ×1, 26.61, +2.7, left the framework
Sn Se Se Si Se Se Sn Se O Si Se Se Si Se Se Si Se Se Sn Se Se Si O O Si Se Se Sn Se Se Sn Se Se Sn Se Se Si Se Se Si Se Se Si Se Se, ×1, 26.64, +2.8, left the framework
Sn Se Se Si Se Se Si Se Se Si Se Se Si Se Se Sn Se Se Sn Se Se Si O O Si Se Se Sn Se Se Sn Se Se Sn Se Se Si O Se Si Se Se Si Se Se, ×1, 26.82, +3.4, left the framework
Si Se Se Sn Se O Sn Se Se Sn Se Se Sn Se Se Si Se Se Si O Se Si Se Se Si Se Se Si Se Se Si Se Se Sn Se Se Sn Se Se Si Se Se Si O Se, ×1, 26.81, +3.4, left the framework
Sn O Se Si Se O Sn Se Se Sn Se Se Si Se Se Si Se Se Si O Se Si Se Se Sn Se Se Sn Se Se Si Se Se Si Se Se Sn Se Se Si Se Se Si Se Se, ×1, 26.59, +2.1
Sn Se Se Sn Se Se Si Se O Si Se Se Si Se Se Sn Se Se Sn Se Se Si O O Si Se Se Si Se Se Sn Se Se Sn Se Se Si Se Se Si Se Se Si Se Se, ×1, 26.69, +3.2
Sn Se Se Sn Se Se Si Se Se Sn Se Se Sn Se Se Si Se Se Si O Se Si Se Se Sn Se Se Si Se O Si Se Se Si Se Se Sn Se Se Si Se Se Si O Se, ×1, 26.73, +3.4
Sn O Se Si Se O Sn Se Se Sn Se Se Si Se Se Si Se Se Si O Se Si Se Se Si Se Se Sn Se Se Si Se Se Sn Se Se Sn Se Se Si Se Se Si Se Se, ×1, 26.54, +3.2
Si Se Se Sn Se Se Sn Se Se Sn Se Se Sn Se Se Si Se Se Si O Se Si Se Se Sn Se Se Si Se O Si Se Se Si Se Se Sn Se Se Si Se Se Si O Se, ×1, 26.74, +2.6
Sn O Se Si Se Se Si Se Se Si Se Se Si Se Se Sn Se Se Sn Se Se Si O Se Sn Se Se Sn Se Se Si Se O Sn Se Se Si Se Se Si Se Se Si Se Se, ×1, 26.73, +2.9
Si O Se Si Se Se Sn Se Se Sn Se Se Sn Se Se Si Se Se Si O Se Si Se Se Sn Se Se Sn Se Se Si Se O Si Se Se Sn Se Se Si Se Se Si Se Se, ×1, 26.77, +3.4
Si O Se Si Se O Si Se Se Sn Se Se Sn Se Se Sn Se Se Si O Se Si Se Se Sn Se Se Sn Se Se Si Se Se Si Se Se Sn Se Se Si Se Se Si Se Se, ×1, 26.71, +3.2
Si Se Se Sn Se Se Sn Se Se Sn Se Se Si Se Se Sn Se Se Si O Se Si Se Se Si Se Se Si Se O Si Se Se Sn Se Se Sn Se Se Si Se Se Si O Se, ×1, 26.66, +3.4
Sn O Se Si Se Se Si Se Se Sn Se Se Sn Se Se Si Se Se Si O Se Si Se Se Sn Se Se Sn Se Se Si Se O Si Se Se Sn Se Se Si Se Se Si Se Se, ×1, 26.70, +2.6
Sn O Se Si Se Se Si Se O Si Se Se Si Se Se Si Se Se Sn Se Se Si O Se Sn Se Se Sn Se Se Si Se Se Si Se Se Sn Se Se Si Se Se Sn Se Se, ×1, 26.66, +3.2
Si O Se Si Se O Si Se Se Sn Se Se Sn Se Se Si Se Se Si Se Se Si Se Se Sn Se Se Sn Se Se Si Se O Si Se Se Sn Se Se Si Se Se Sn Se Se, ×1, 26.61, +2.3
Si O Se Si Se O Si Se Se Sn Se Se Sn Se Se Si Se Se Si O Se Si Se Se Sn Se Se Sn Se Se Si Se Se Si Se Se Sn Se Se Sn Se Se Si Se Se, ×1, 26.57, +1.6
Si O Se Si Se O Sn Se Se Sn Se Se Si Se Se Sn Se Se Si O Se Si Se Se Sn Se Se Sn Se Se Si Se Se Sn Se Se Si Se Se Si Se Se Si Se Se, ×1, 26.65, +3.1
Sn O Se Si Se O Si Se Se Sn Se Se Si Se Se Sn Se Se Si O Se Si Se Se Sn Se Se Sn Se Se Si Se Se Sn Se Se Si Se Se Si Se Se Si Se Se, ×1, 26.67, +3.1
Sn Se Se Sn Se Se Si Se O Si Se Se Si Se Se Sn Se Se Sn Se Se Si O Se Si Se Se Si Se O Si Se Se Sn Se Se Sn Se Se Si Se Se Si Se Se, ×1, 26.60, +3.0
Sn O Se Si Se O Si Se Se Sn Se Se Sn Se Se Si Se Se Si O Se Si Se Se Sn Se Se Sn Se Se Si Se Se Sn Se Se Si Se Se Si Se Se Si Se Se, ×1, 26.64, +2.8
Sn Se Se Sn Se Se Sn Se O Si Se Se Si Se Se Sn Se Se Sn Se Se Si O O Si Se Se Si Se Se Si Se Se Sn Se Se Si Se Se Si Se Se Si Se Se, ×1, 26.72, +3.0
Si O Se Si Se O Sn Se Se Sn Se Se Sn Se Se Si Se Se Si O Se Si Se Se Sn Se Se Sn Se Se Si Se Se Sn Se Se Si Se Se Si Se Se Si Se Se, ×1, 26.62, +3.0
Sn O Se Si Se Se Sn Se Se Si Se Se Si Se Se Si Se Se Sn Se Se Si O Se Sn Se Se Sn Se Se Si Se O Si Se Se Sn Se Se Si Se Se Si Se Se, ×1, 26.71, +2.6
Sn O Se Si Se O Sn Se Se Sn Se Se Sn Se Se Si Se Se Si Se Se Si Se Se Sn Se Se Sn Se Se Si Se O Si Se Se Si Se Se Si Se Se Si Se Se, ×1, 26.57, +2.2, left the framework

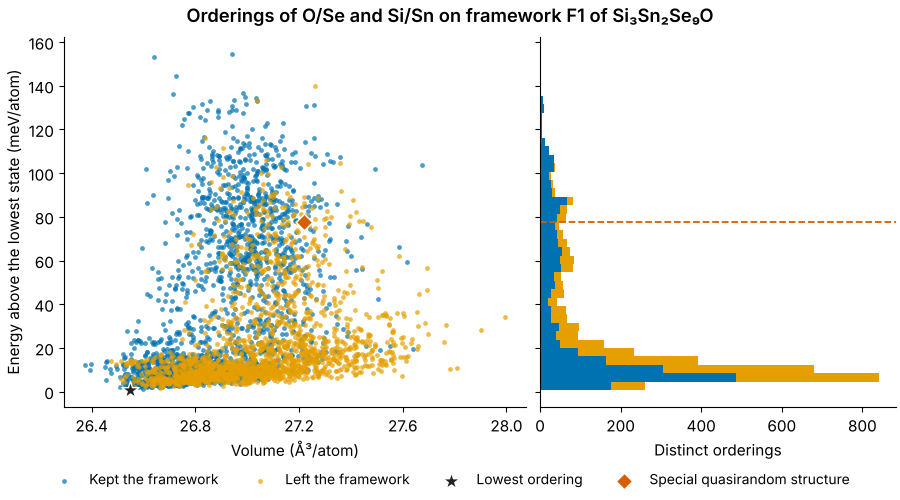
A sample of 3,971 orderings of O/Se and Si/Sn in the 45-atom cell of framework F1, weighted towards low energies, lies from +0.7 to +154.6 meV/atom once relaxed. The special quasirandom structure lies at +77.4. In 1,776 the atoms left the framework.
